# The search for the structures of Al3Co2Cu9B2P2Cl36

The nominal charges in Al3Co2Cu9B2P2Cl36 are Al +3, Co +3, Cu +1, B +3, P +3 and Cl -1. A search relaxed 35922 starts, in cells of up to 54 atoms, and found 4432 distinct states, numbered from the lowest. These energies come from a learned interatomic potential, not from DFT, and are for static structures at zero pressure. They are in meV per atom above the lowest state. A structure is given by its space group, its conventional cell in Å and degrees, and one atom of each site, with its Wyckoff position and fractional coordinates. Wave vectors and meshes refer to the primitive cell that was calculated, which isn't always the one printed. An atom's neighbours are those within 1.2 times the distance of its nearest, with each distance scaled by the two atoms' covalent radii, and any within the sum of those radii.

## The course of the search

Of the states, 97 lie within 5 meV/atom of the lowest, 377 within 10, 2384 within 25, 3699 within 50 and 4418 within 100. After the first search, 3 more lineages each began from starts of their own, and then all were merged. Before the merger the first search ended at 0.0 meV/atom, and the others at 0.0, +4.6 and +2.9. No start reached the lowest state directly: it came from changing or reordering another. Within 50 meV/atom of it, starts reached 3630 states, 3057 of them only once and 168 twice. By the Chao1 estimate about 27640 more in that range were missed.

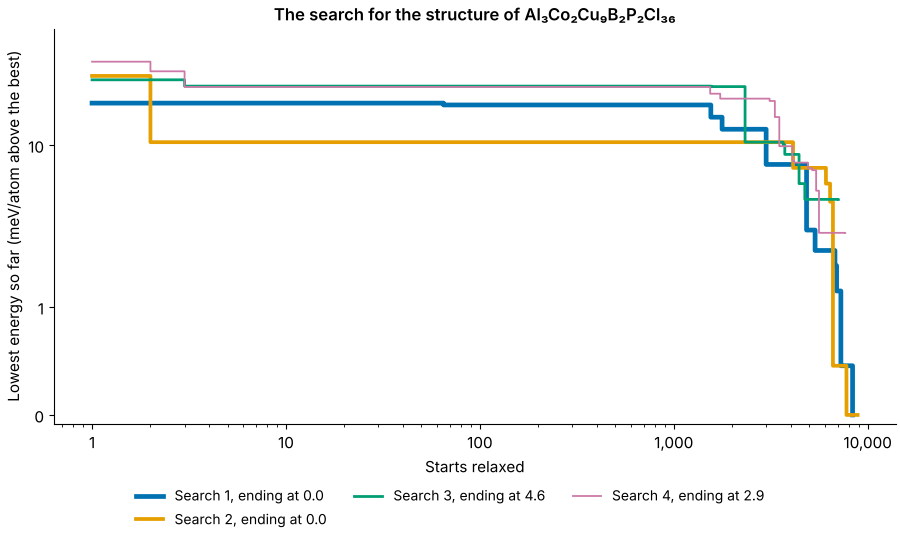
The lowest energy against the number of starts in 4 independent searches, which ended at 0.0, 0.0, 4.6 and 2.9 meV/atom above the lowest state. The first search's last step came from reordering its atoms. They were then merged, and 3,960 more starts, not shown, found nothing lower. The energy axis is linear up to 1 meV/atom and logarithmic above.

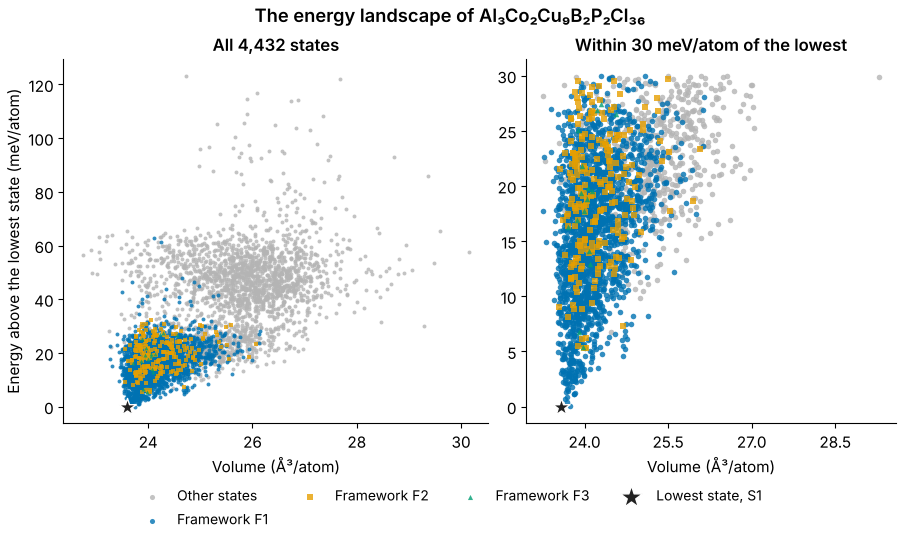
The energy and volume of the 4,432 states that the search relaxed fully, of which 2,735 lie within 30 meV/atom of the lowest. The lowest, S1, has space group P1 and 23.59 Å³/atom. Only the lower starts were followed to the end, so high states are under-counted. A framework's colour marks any state that loosely matches its geometry, in a cell of any size.

## The low-lying structures

S1, with 54 atoms in the cell that was calculated:
P1; a 11.506, b 11.606, c 11.732, α 69.0, β 65.9, γ 66.3
Al 0.117 0.785 0.440
Al 0.556 0.898 0.196
Al 0.769 0.446 0.098
Co 0.428 0.124 0.774
Co 0.864 0.235 0.544
Cu 0.768 0.949 0.593
Cu 0.611 0.790 0.920
Cu 0.708 0.581 0.378
Cu 0.175 0.174 0.646
Cu 0.228 0.075 0.373
Cu 0.088 0.187 0.969
Cu 0.997 0.513 0.471
Cu 0.571 0.265 0.451
Cu 0.830 0.323 0.813
B 0.327 0.343 0.310
B 0.659 0.685 0.644
P 0.022 0.018 0.028
P 0.221 0.572 0.881
Cl 0.872 0.001 0.193
Cl 0.790 0.146 0.450
Cl 0.678 0.840 0.531
Cl 0.487 0.221 0.331
Cl 0.976 0.816 0.625
Cl 0.954 0.990 0.909
Cl 0.805 0.621 0.963
Cl 0.635 0.988 0.794
Cl 0.097 0.589 0.050
Cl 0.030 0.712 0.359
Cl 0.908 0.419 0.396
Cl 0.746 0.761 0.218
Cl 0.213 0.369 0.475
Cl 0.151 0.507 0.802
Cl 0.037 0.317 0.781
Cl 0.823 0.573 0.663
Cl 0.292 0.166 0.969
Cl 0.253 0.274 0.244
Cl 0.132 0.968 0.309
Cl 0.957 0.322 0.125
Cl 0.430 0.919 0.387
Cl 0.348 0.021 0.704
Cl 0.241 0.740 0.778
Cl 0.066 0.099 0.573
Cl 0.545 0.705 0.807
Cl 0.470 0.812 0.127
Cl 0.349 0.495 0.205
Cl 0.169 0.849 0.052
Cl 0.630 0.482 0.282
Cl 0.583 0.613 0.584
Cl 0.444 0.319 0.639
Cl 0.297 0.654 0.470
Cl 0.719 0.270 0.735
Cl 0.692 0.358 0.025
Cl 0.589 0.071 0.072
Cl 0.392 0.454 0.897
Al has 4 Cl at 2.09–2.18 Å; Co has 4 Cl at 2.25–2.32 Å; Cu has 3 or 4 Cl at 2.20–2.48 Å; B has 4 Cl at 1.81–1.89 Å; P has 3 or 4 Cl at 1.92–2.03 Å; Cu–P contacts of 2.16 Å.
Volume 23.59 Å³/atom. Energy 0.0 meV/atom.
By those neighbours, no two Al share an anion; no two Co share an anion; the Cu polyhedra share corners with one another and form isolated groups; no two B share an anion; no two P share an anion. All the bonds between cations and anions together form isolated groups and a three-dimensional network.

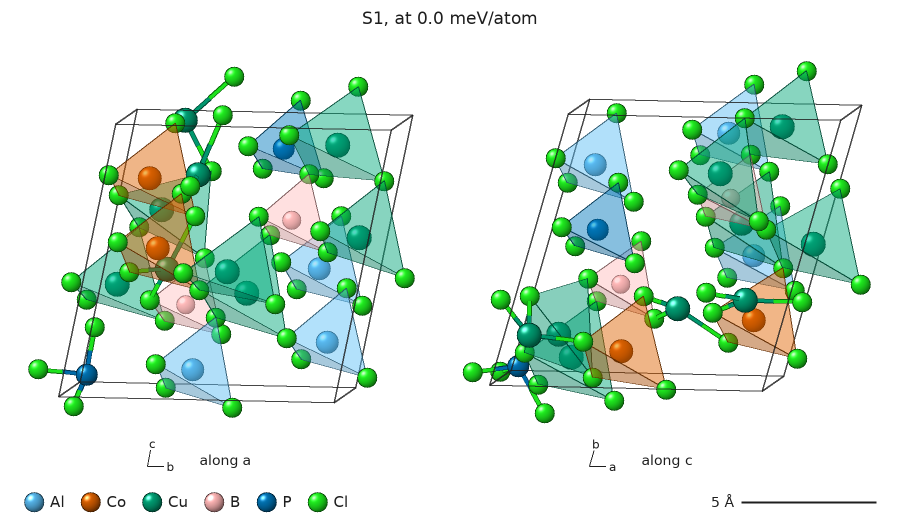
S1, at 0.0 meV/atom, seen along a (left) and along c (right), with its conventional cell outlined. Polyhedra are drawn round Al, Co, Cu, B and P where four to nine neighbours enclose it.

S2, with 54 atoms in the cell that was calculated:
P1; a 11.519, b 11.688, c 11.736, α 69.2, β 65.7, γ 66.1
Al 0.116 0.786 0.438
Al 0.651 0.695 0.648
Al 0.769 0.446 0.095
Co 0.427 0.120 0.776
Co 0.867 0.245 0.535
Cu 0.772 0.966 0.592
Cu 0.604 0.802 0.941
Cu 0.698 0.585 0.370
Cu 0.179 0.169 0.640
Cu 0.240 0.067 0.362
Cu 0.088 0.182 0.976
Cu 0.007 0.510 0.468
Cu 0.569 0.263 0.450
Cu 0.843 0.319 0.803
B 0.331 0.339 0.306
B 0.554 0.891 0.206
P 0.021 0.017 0.030
P 0.217 0.571 0.882
Cl 0.869 0.997 0.193
Cl 0.792 0.156 0.444
Cl 0.678 0.870 0.517
Cl 0.491 0.218 0.326
Cl 0.976 0.822 0.623
Cl 0.955 0.995 0.906
Cl 0.802 0.623 0.967
Cl 0.634 0.988 0.797
Cl 0.095 0.585 0.053
Cl 0.030 0.712 0.358
Cl 0.902 0.433 0.393
Cl 0.720 0.773 0.223
Cl 0.218 0.365 0.472
Cl 0.148 0.505 0.803
Cl 0.049 0.306 0.783
Cl 0.843 0.567 0.665
Cl 0.294 0.161 0.972
Cl 0.256 0.272 0.241
Cl 0.133 0.966 0.306
Cl 0.957 0.324 0.124
Cl 0.443 0.915 0.370
Cl 0.348 0.017 0.705
Cl 0.233 0.739 0.781
Cl 0.069 0.105 0.559
Cl 0.526 0.709 0.841
Cl 0.477 0.817 0.150
Cl 0.351 0.491 0.202
Cl 0.168 0.848 0.050
Cl 0.626 0.480 0.280
Cl 0.564 0.612 0.579
Cl 0.443 0.313 0.641
Cl 0.294 0.654 0.470
Cl 0.723 0.275 0.730
Cl 0.698 0.357 0.018
Cl 0.582 0.037 0.096
Cl 0.390 0.454 0.894
Al has 4 Cl at 2.10–2.17 Å; Co has 4 Cl at 2.25–2.32 Å; Cu has 3 or 4 Cl at 2.19–2.50 Å; B has 4 Cl at 1.80–1.90 Å; P has 3 or 4 Cl at 1.92–2.03 Å; Cu–P contacts of 2.16 Å.
Volume 23.74 Å³/atom. Energy 0.0 meV/atom.
By those neighbours, no two Al share an anion; no two Co share an anion; the Cu polyhedra share corners with one another and form isolated groups; no two B share an anion; no two P share an anion. All the bonds between cations and anions together form isolated groups and a three-dimensional network.

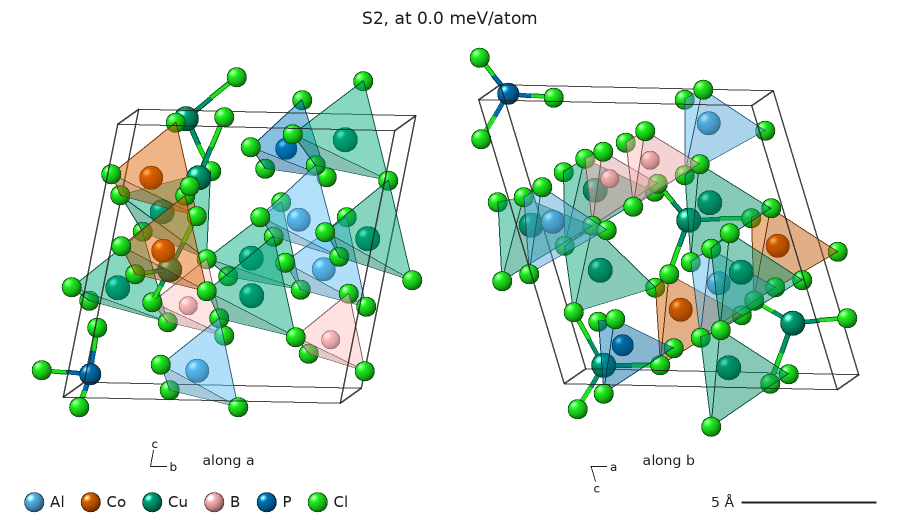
S2, at 0.0 meV/atom, seen along a (left) and along b (right), with its conventional cell outlined. Polyhedra are drawn round Al, Co, Cu, B and P where four to nine neighbours enclose it.

S3, with 54 atoms in the cell that was calculated:
P1; a 11.492, b 11.590, c 11.833, α 68.8, β 65.5, γ 66.6
Al 0.555 0.898 0.198
Al 0.652 0.692 0.643
Al 0.771 0.447 0.094
Co 0.432 0.121 0.773
Co 0.865 0.247 0.542
Cu 0.785 0.959 0.585
Cu 0.605 0.797 0.928
Cu 0.710 0.575 0.369
Cu 0.178 0.167 0.645
Cu 0.222 0.060 0.384
Cu 0.092 0.182 0.974
Cu 0.014 0.519 0.467
Cu 0.571 0.263 0.450
Cu 0.838 0.318 0.812
B 0.110 0.787 0.442
B 0.329 0.334 0.310
P 0.022 0.015 0.035
P 0.218 0.572 0.879
Cl 0.870 0.000 0.199
Cl 0.794 0.160 0.445
Cl 0.678 0.871 0.514
Cl 0.491 0.216 0.329
Cl 0.990 0.816 0.602
Cl 0.952 0.991 0.915
Cl 0.803 0.624 0.962
Cl 0.641 0.986 0.788
Cl 0.094 0.585 0.049
Cl 0.036 0.724 0.371
Cl 0.913 0.432 0.395
Cl 0.746 0.762 0.216
Cl 0.218 0.362 0.475
Cl 0.149 0.508 0.798
Cl 0.046 0.306 0.785
Cl 0.842 0.566 0.664
Cl 0.299 0.162 0.968
Cl 0.253 0.262 0.252
Cl 0.128 0.946 0.328
Cl 0.958 0.326 0.122
Cl 0.431 0.917 0.389
Cl 0.349 0.016 0.708
Cl 0.234 0.743 0.779
Cl 0.059 0.100 0.577
Cl 0.525 0.704 0.834
Cl 0.466 0.812 0.133
Cl 0.348 0.488 0.203
Cl 0.165 0.844 0.059
Cl 0.629 0.481 0.277
Cl 0.567 0.608 0.572
Cl 0.445 0.316 0.637
Cl 0.266 0.675 0.463
Cl 0.718 0.278 0.734
Cl 0.696 0.355 0.022
Cl 0.589 0.071 0.071
Cl 0.389 0.455 0.892
Al has 4 Cl at 2.09–2.18 Å; Co has 4 Cl at 2.25–2.33 Å; Cu has 3 or 4 Cl at 2.20–2.48 Å; B has 4 Cl at 1.80–1.90 Å; P has 3 or 4 Cl at 1.92–2.03 Å; Cu–P contacts of 2.16 Å.
Volume 23.69 Å³/atom. Energy +0.5 meV/atom.
By those neighbours, no two Al share an anion; no two Co share an anion; the Cu polyhedra share corners with one another and form isolated groups; no two B share an anion; no two P share an anion. All the bonds between cations and anions together form isolated groups and a three-dimensional network.

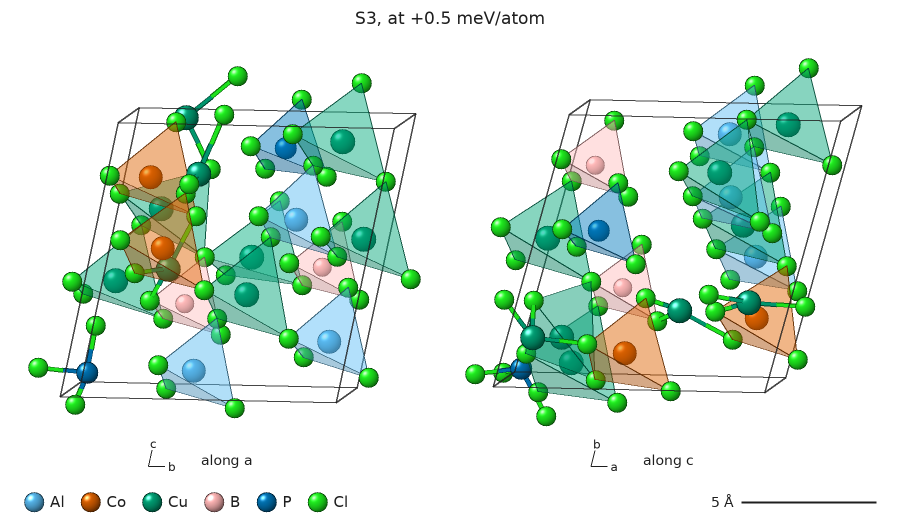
S3, at +0.5 meV/atom, seen along a (left) and along c (right), with its conventional cell outlined. Polyhedra are drawn round Al, Co, Cu, B and P where four to nine neighbours enclose it.

S4, with 54 atoms in the cell that was calculated:
P1; a 11.486, b 11.682, c 11.742, α 68.6, β 66.0, γ 66.0
Al 0.117 0.784 0.441
Al 0.430 0.121 0.765
Al 0.559 0.894 0.193
Co 0.777 0.450 0.096
Co 0.872 0.234 0.539
Cu 0.774 0.948 0.581
Cu 0.621 0.761 0.931
Cu 0.703 0.575 0.381
Cu 0.161 0.186 0.640
Cu 0.231 0.074 0.367
Cu 0.062 0.197 0.980
Cu 0.987 0.518 0.477
Cu 0.590 0.292 0.413
Cu 0.815 0.324 0.833
B 0.328 0.341 0.311
B 0.658 0.687 0.643
P 0.015 0.020 0.031
P 0.221 0.568 0.885
Cl 0.869 0.995 0.195
Cl 0.792 0.146 0.449
Cl 0.679 0.841 0.527
Cl 0.483 0.215 0.341
Cl 0.975 0.815 0.625
Cl 0.951 0.994 0.908
Cl 0.822 0.631 0.950
Cl 0.622 0.989 0.787
Cl 0.098 0.587 0.053
Cl 0.034 0.710 0.358
Cl 0.911 0.421 0.396
Cl 0.747 0.757 0.219
Cl 0.211 0.372 0.474
Cl 0.155 0.497 0.808
Cl 0.034 0.316 0.781
Cl 0.820 0.576 0.667
Cl 0.301 0.153 0.950
Cl 0.252 0.275 0.245
Cl 0.132 0.966 0.309
Cl 0.978 0.318 0.126
Cl 0.432 0.916 0.383
Cl 0.351 0.032 0.694
Cl 0.235 0.737 0.778
Cl 0.072 0.091 0.571
Cl 0.540 0.715 0.803
Cl 0.469 0.814 0.122
Cl 0.353 0.491 0.206
Cl 0.169 0.855 0.049
Cl 0.622 0.488 0.292
Cl 0.582 0.616 0.585
Cl 0.450 0.301 0.636
Cl 0.297 0.653 0.475
Cl 0.727 0.268 0.729
Cl 0.687 0.356 0.029
Cl 0.588 0.069 0.068
Cl 0.395 0.455 0.901
Al has 4 Cl at 2.09–2.17 Å; Co has 4 Cl at 2.24–2.33 Å; Cu has 3 or 4 Cl at 2.24–2.58 Å; B has 4 Cl at 1.80–1.90 Å; P has 3 or 4 Cl at 1.93–2.03 Å; Cu–P contacts of 2.16 Å.
Volume 23.64 Å³/atom. Energy +0.7 meV/atom.
By those neighbours, no two Al share an anion; no two Co share an anion; the Cu polyhedra share corners with one another and form isolated groups; no two B share an anion; no two P share an anion. All the bonds between cations and anions together form isolated groups and a three-dimensional network.

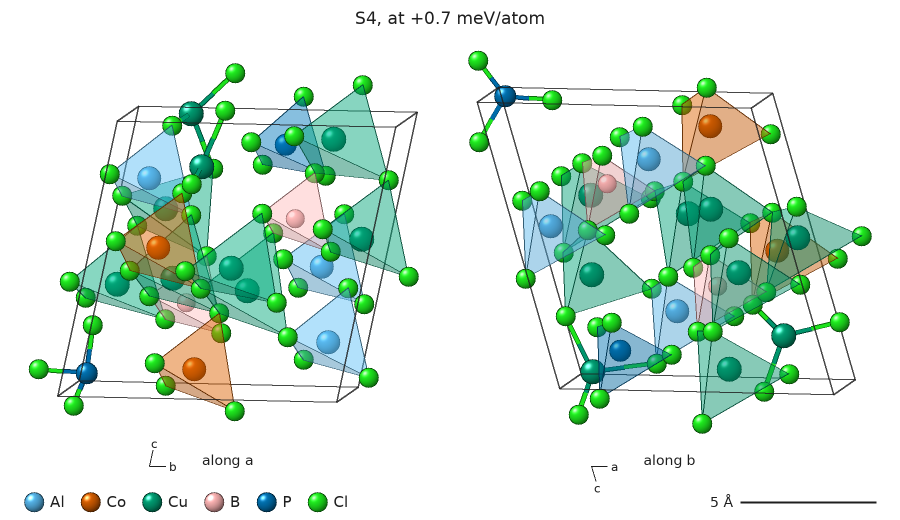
S4, at +0.7 meV/atom, seen along a (left) and along b (right), with its conventional cell outlined. Polyhedra are drawn round Al, Co, Cu, B and P where four to nine neighbours enclose it.

S5, with 54 atoms in the cell that was calculated:
P1; a 11.516, b 11.587, c 11.832, α 65.6, β 68.6, γ 66.3
Al 0.660 0.665 0.697
Al 0.103 0.445 0.807
Al 0.554 0.228 0.901
Co 0.876 0.568 0.233
Co 0.762 0.128 0.455
Cu 0.055 0.220 0.411
Cu 0.210 0.392 0.080
Cu 0.418 0.286 0.621
Cu 0.825 0.832 0.339
Cu 0.949 0.778 0.616
Cu 0.816 0.911 0.027
Cu 0.475 0.008 0.520
Cu 0.739 0.412 0.547
Cu 0.680 0.175 0.180
B 0.215 0.891 0.559
B 0.313 0.342 0.354
P 0.985 0.980 0.965
P 0.426 0.778 0.128
Cl 0.999 0.130 0.802
Cl 0.854 0.196 0.551
Cl 0.158 0.322 0.468
Cl 0.800 0.485 0.665
Cl 0.187 0.009 0.398
Cl 0.010 0.048 0.085
Cl 0.378 0.196 0.038
Cl 0.014 0.361 0.213
Cl 0.413 0.902 0.959
Cl 0.277 0.967 0.628
Cl 0.574 0.086 0.601
Cl 0.238 0.254 0.787
Cl 0.623 0.795 0.512
Cl 0.489 0.847 0.209
Cl 0.683 0.971 0.208
Cl 0.424 0.181 0.330
Cl 0.835 0.704 0.039
Cl 0.747 0.754 0.761
Cl 0.055 0.874 0.673
Cl 0.676 0.041 0.874
Cl 0.087 0.567 0.615
Cl 0.978 0.650 0.301
Cl 0.254 0.760 0.227
Cl 0.902 0.932 0.422
Cl 0.293 0.460 0.193
Cl 0.190 0.530 0.874
Cl 0.481 0.644 0.826
Cl 0.157 0.837 0.940
Cl 0.518 0.365 0.717
Cl 0.388 0.414 0.416
Cl 0.679 0.551 0.366
Cl 0.327 0.734 0.540
Cl 0.730 0.280 0.266
Cl 0.647 0.305 0.969
Cl 0.927 0.413 0.931
Cl 0.545 0.608 0.114
Al has 4 Cl at 2.09–2.18 Å; Co has 4 Cl at 2.25–2.33 Å; Cu has 3 or 4 Cl at 2.19–2.53 Å; B has 4 Cl at 1.80–1.88 Å; P has 3 or 4 Cl at 1.92–2.03 Å; Cu–P contacts of 2.16 Å.
Volume 23.69 Å³/atom. Energy +0.9 meV/atom.
By those neighbours, no two Al share an anion; no two Co share an anion; the Cu polyhedra share corners with one another and form isolated groups; no two B share an anion; no two P share an anion. All the bonds between cations and anions together form isolated groups and a three-dimensional network.

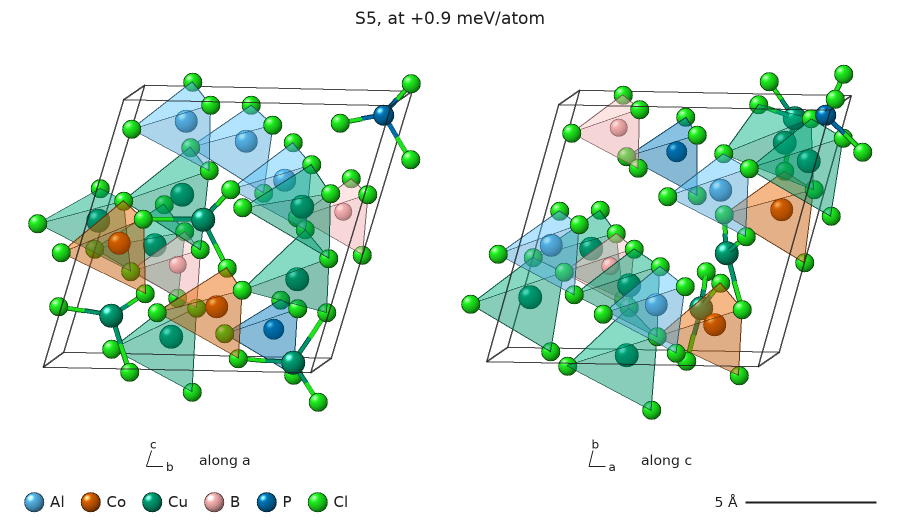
S5, at +0.9 meV/atom, seen along a (left) and along c (right), with its conventional cell outlined. Polyhedra are drawn round Al, Co, Cu, B and P where four to nine neighbours enclose it.

S6, with 54 atoms in the cell that was calculated:
P1; a 11.559, b 11.571, c 12.032, α 67.6, β 64.6, γ 66.0
Al 0.346 0.340 0.299
Al 0.438 0.119 0.758
Al 0.565 0.899 0.183
Co 0.881 0.243 0.533
Co 0.787 0.448 0.099
Cu 0.829 0.313 0.816
Cu 0.783 0.940 0.578
Cu 0.727 0.564 0.864
Cu 0.731 0.575 0.376
Cu 0.163 0.199 0.632
Cu 0.224 0.059 0.372
Cu 0.074 0.193 0.976
Cu 0.421 0.634 0.268
Cu 0.606 0.276 0.429
B 0.111 0.789 0.435
B 0.656 0.696 0.625
P 0.025 0.014 0.033
P 0.222 0.574 0.873
Cl 0.876 0.990 0.198
Cl 0.811 0.145 0.448
Cl 0.677 0.854 0.514
Cl 0.531 0.202 0.324
Cl 0.996 0.817 0.595
Cl 0.958 0.990 0.914
Cl 0.815 0.636 0.952
Cl 0.625 0.987 0.776
Cl 0.101 0.582 0.043
Cl 0.049 0.713 0.376
Cl 0.928 0.425 0.390
Cl 0.752 0.759 0.206
Cl 0.216 0.385 0.475
Cl 0.155 0.507 0.795
Cl 0.035 0.317 0.786
Cl 0.819 0.582 0.639
Cl 0.309 0.157 0.940
Cl 0.263 0.260 0.226
Cl 0.133 0.948 0.319
Cl 0.982 0.310 0.126
Cl 0.439 0.922 0.371
Cl 0.348 0.038 0.692
Cl 0.235 0.747 0.772
Cl 0.078 0.096 0.570
Cl 0.543 0.716 0.787
Cl 0.475 0.819 0.115
Cl 0.370 0.525 0.169
Cl 0.173 0.844 0.053
Cl 0.630 0.484 0.295
Cl 0.578 0.627 0.567
Cl 0.455 0.306 0.629
Cl 0.276 0.681 0.460
Cl 0.729 0.270 0.725
Cl 0.698 0.368 0.014
Cl 0.598 0.074 0.054
Cl 0.397 0.458 0.881
Al has 4 Cl at 2.09–2.16 Å; Co has 4 Cl at 2.25–2.35 Å; Cu has 3 or 4 Cl at 2.20–2.49 Å; B has 4 Cl at 1.80–1.89 Å; P has 3 or 4 Cl at 1.93–2.03 Å; Cu–P contacts of 2.16 Å.
Volume 23.82 Å³/atom. Energy +1.1 meV/atom.
By those neighbours, no two Al share an anion; no two Co share an anion; the Cu polyhedra share corners with one another and form isolated groups; no two B share an anion; no two P share an anion. All the bonds between cations and anions together form isolated groups and a three-dimensional network.

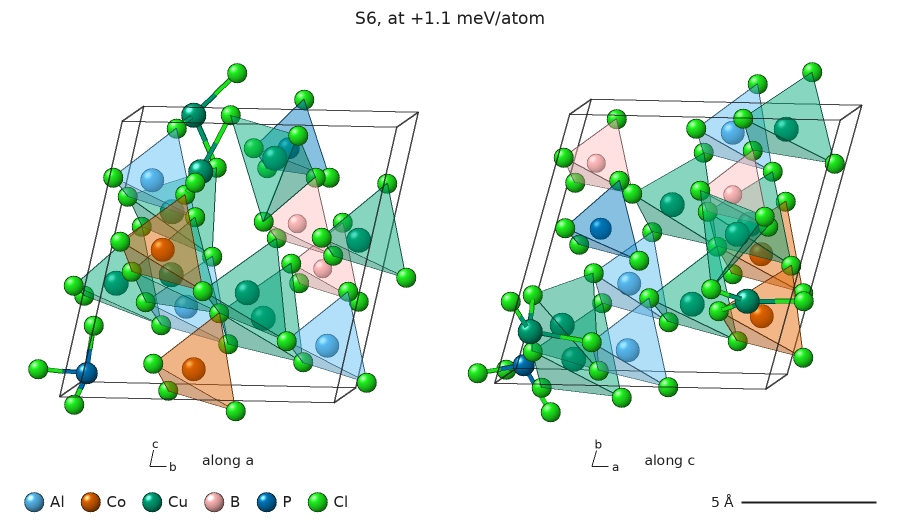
S6, at +1.1 meV/atom, seen along a (left) and along c (right), with its conventional cell outlined. Polyhedra are drawn round Al, Co, Cu, B and P where four to nine neighbours enclose it.

S7, with 54 atoms in the cell that was calculated:
P1; a 11.574, b 11.589, c 11.838, α 69.0, β 65.4, γ 66.1
Al 0.021 0.979 0.002
Al 0.454 0.084 0.800
Al 0.331 0.336 0.353
Co 0.115 0.758 0.472
Co 0.557 0.887 0.240
Cu 0.918 0.688 0.073
Cu 0.773 0.818 0.683
Cu 0.522 0.955 0.513
Cu 0.683 0.163 0.179
Cu 0.268 0.898 0.156
Cu 0.385 0.225 0.073
Cu 0.284 0.442 0.643
Cu 0.468 0.598 0.290
Cu 0.855 0.810 0.355
B 0.794 0.426 0.143
B 0.238 0.530 0.905
P 0.900 0.213 0.577
P 0.703 0.652 0.740
Cl 0.489 0.794 0.146
Cl 0.202 0.839 0.032
Cl 0.362 0.511 0.219
Cl 0.551 0.634 0.901
Cl 0.040 0.157 0.875
Cl 0.642 0.964 0.828
Cl 0.811 0.583 0.027
Cl 0.982 0.796 0.668
Cl 0.384 0.990 0.727
Cl 0.072 0.095 0.588
Cl 0.264 0.678 0.795
Cl 0.408 0.914 0.432
Cl 0.832 0.150 0.495
Cl 0.520 0.208 0.375
Cl 0.725 0.945 0.496
Cl 0.931 0.895 0.938
Cl 0.248 0.252 0.281
Cl 0.951 0.315 0.163
Cl 0.131 0.953 0.340
Cl 0.313 0.118 0.984
Cl 0.718 0.362 0.075
Cl 0.404 0.412 0.920
Cl 0.590 0.079 0.099
Cl 0.778 0.223 0.747
Cl 0.160 0.454 0.851
Cl 0.846 0.480 0.761
Cl 0.892 0.015 0.189
Cl 0.204 0.351 0.543
Cl 0.636 0.633 0.616
Cl 0.323 0.624 0.492
Cl 0.484 0.262 0.669
Cl 0.675 0.457 0.303
Cl 0.034 0.658 0.402
Cl 0.756 0.743 0.266
Cl 0.916 0.384 0.480
Cl 0.130 0.552 0.069
Al has 4 Cl at 2.10–2.17 Å; Co has 4 Cl at 2.26–2.33 Å; Cu has 3 or 4 Cl at 2.19–2.54 Å; B has 4 Cl at 1.80–1.89 Å; P has 3 or 4 Cl at 1.92–2.03 Å; Cu–P contacts of 2.16 Å.
Volume 23.81 Å³/atom. Energy +1.1 meV/atom.
By those neighbours, no two Al share an anion; no two Co share an anion; the Cu polyhedra share corners with one another and form isolated groups; no two B share an anion; no two P share an anion. All the bonds between cations and anions together form isolated groups and a three-dimensional network.

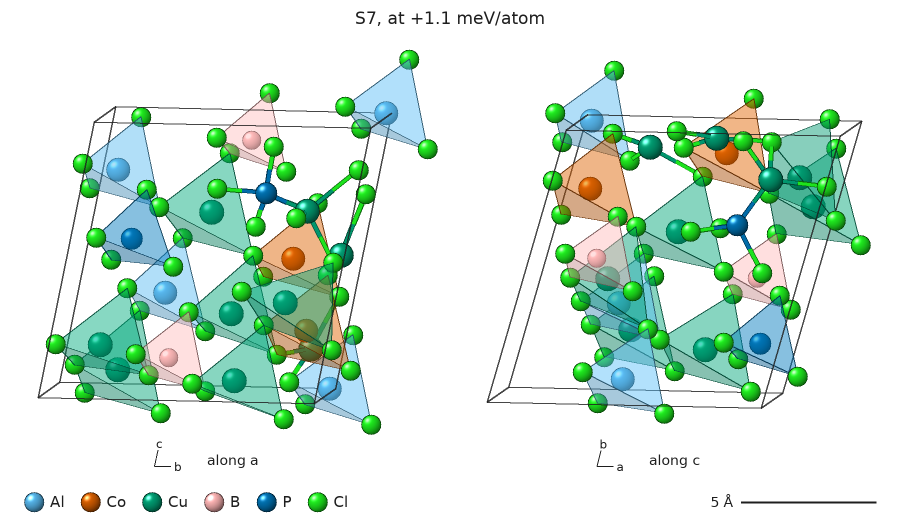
S7, at +1.1 meV/atom, seen along a (left) and along c (right), with its conventional cell outlined. Polyhedra are drawn round Al, Co, Cu, B and P where four to nine neighbours enclose it.

S8, with 54 atoms in the cell that was calculated:
P1; a 11.477, b 11.729, c 11.795, α 68.6, β 66.0, γ 65.9
Al 0.885 0.558 0.216
Al 0.568 0.230 0.883
Al 0.347 0.350 0.308
Co 0.223 0.905 0.555
Co 0.125 0.469 0.756
Cu 0.223 0.417 0.037
Cu 0.384 0.040 0.235
Cu 0.309 0.627 0.418
Cu 0.835 0.361 0.821
Cu 0.759 0.641 0.933
Cu 0.933 0.012 0.812
Cu 0.000 0.528 0.488
Cu 0.412 0.586 0.710
Cu 0.172 0.172 0.681
B 0.670 0.691 0.663
B 0.446 0.797 0.108
P 0.983 0.966 0.984
P 0.782 0.111 0.435
Cl 0.132 0.805 0.013
Cl 0.205 0.556 0.845
Cl 0.323 0.484 0.132
Cl 0.515 0.662 0.788
Cl 0.026 0.375 0.181
Cl 0.045 0.095 0.003
Cl 0.180 0.044 0.372
Cl 0.377 0.208 0.011
Cl 0.904 0.942 0.419
Cl 0.968 0.641 0.290
Cl 0.097 0.608 0.565
Cl 0.283 0.778 0.229
Cl 0.785 0.527 0.633
Cl 0.846 0.189 0.506
Cl 0.953 0.215 0.697
Cl 0.157 0.331 0.435
Cl 0.695 0.045 0.851
Cl 0.748 0.756 0.727
Cl 0.869 0.691 0.035
Cl 0.022 0.873 0.684
Cl 0.557 0.632 0.086
Cl 0.648 0.301 0.972
Cl 0.771 0.217 0.267
Cl 0.925 0.440 0.903
Cl 0.477 0.161 0.285
Cl 0.530 0.856 0.174
Cl 0.645 0.796 0.514
Cl 0.830 0.951 0.150
Cl 0.383 0.712 0.515
Cl 0.437 0.417 0.388
Cl 0.549 0.361 0.705
Cl 0.707 0.523 0.346
Cl 0.266 0.275 0.729
Cl 0.307 0.975 0.651
Cl 0.417 0.905 0.962
Cl 0.606 0.099 0.545
Al has 4 Cl at 2.10–2.17 Å; Co has 4 Cl at 2.24–2.33 Å; Cu has 3 or 4 Cl at 2.24–2.66 Å; B has 4 Cl at 1.80–1.91 Å; P has 3 or 4 Cl at 1.93–2.03 Å; Cu–P contacts of 2.16 Å.
Volume 23.82 Å³/atom. Energy +1.3 meV/atom.
By those neighbours, no two Al share an anion; no two Co share an anion; the Cu polyhedra share corners with one another and form isolated groups; no two B share an anion; no two P share an anion. All the bonds between cations and anions together form isolated groups and a three-dimensional network.

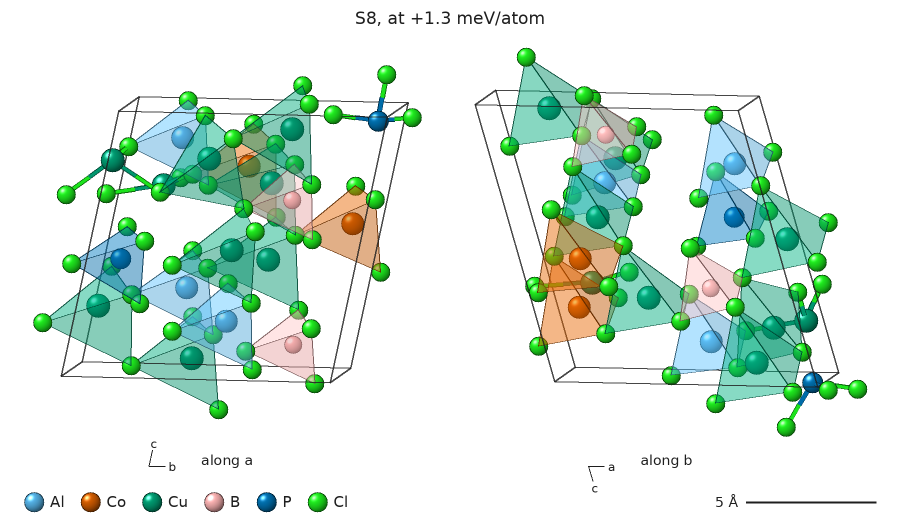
S8, at +1.3 meV/atom, seen along a (left) and along b (right), with its conventional cell outlined. Polyhedra are drawn round Al, Co, Cu, B and P where four to nine neighbours enclose it.

S9, with 54 atoms in the cell that was calculated:
P1; a 11.574, b 11.621, c 11.739, α 69.1, β 65.6, γ 65.9
Al 0.338 0.330 0.340
Al 0.799 0.426 0.142
Al 0.238 0.541 0.900
Co 0.107 0.754 0.491
Co 0.546 0.885 0.250
Cu 0.909 0.716 0.075
Cu 0.761 0.832 0.679
Cu 0.516 0.973 0.524
Cu 0.697 0.147 0.167
Cu 0.245 0.888 0.168
Cu 0.400 0.210 0.055
Cu 0.296 0.414 0.638
Cu 0.452 0.604 0.298
Cu 0.860 0.803 0.352
B 0.018 0.980 0.010
B 0.457 0.088 0.794
P 0.900 0.213 0.584
P 0.699 0.663 0.737
Cl 0.471 0.798 0.156
Cl 0.181 0.860 0.026
Cl 0.362 0.511 0.216
Cl 0.550 0.642 0.903
Cl 0.036 0.133 0.905
Cl 0.617 0.981 0.822
Cl 0.814 0.610 0.013
Cl 0.966 0.805 0.683
Cl 0.391 0.009 0.733
Cl 0.072 0.094 0.597
Cl 0.269 0.713 0.774
Cl 0.406 0.918 0.445
Cl 0.830 0.148 0.505
Cl 0.528 0.206 0.361
Cl 0.731 0.950 0.483
Cl 0.944 0.911 0.945
Cl 0.259 0.247 0.264
Cl 0.978 0.295 0.172
Cl 0.128 0.946 0.354
Cl 0.330 0.124 0.950
Cl 0.716 0.352 0.059
Cl 0.429 0.405 0.916
Cl 0.597 0.062 0.095
Cl 0.778 0.229 0.755
Cl 0.149 0.453 0.837
Cl 0.848 0.495 0.754
Cl 0.906 0.003 0.176
Cl 0.211 0.338 0.534
Cl 0.632 0.637 0.615
Cl 0.315 0.614 0.507
Cl 0.486 0.240 0.676
Cl 0.657 0.459 0.327
Cl 0.032 0.654 0.414
Cl 0.747 0.742 0.275
Cl 0.918 0.381 0.482
Cl 0.112 0.563 0.092
Al has 4 Cl at 2.09–2.18 Å; Co has 4 Cl at 2.25–2.33 Å; Cu has 3 or 4 Cl at 2.22–2.57 Å; B has 4 Cl at 1.80–1.89 Å; P has 3 or 4 Cl at 1.92–2.03 Å; Cu–P contacts of 2.16 Å.
Volume 23.68 Å³/atom. Energy +1.3 meV/atom.
By those neighbours, no two Al share an anion; no two Co share an anion; the Cu polyhedra share corners with one another and form isolated groups; no two B share an anion; no two P share an anion. All the bonds between cations and anions together form isolated groups and a three-dimensional network.

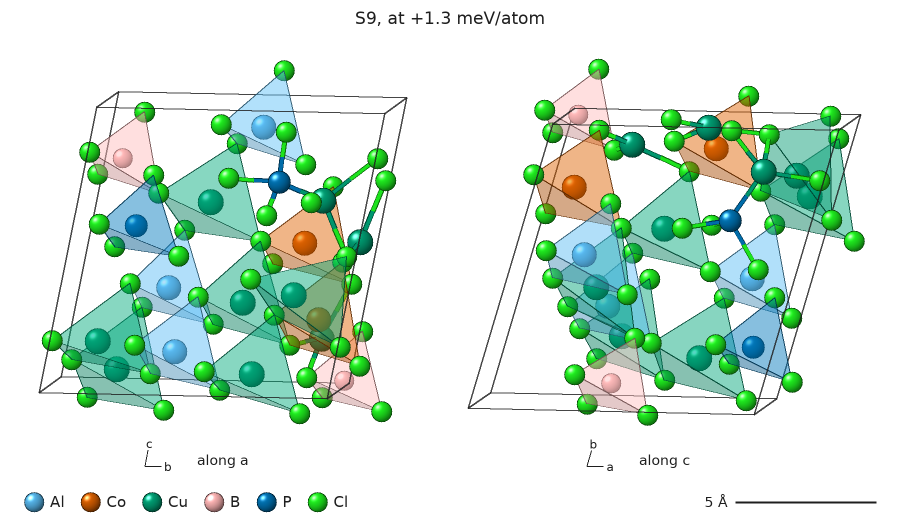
S9, at +1.3 meV/atom, seen along a (left) and along c (right), with its conventional cell outlined. Polyhedra are drawn round Al, Co, Cu, B and P where four to nine neighbours enclose it.

S10, with 54 atoms in the cell that was calculated:
P1; a 11.595, b 11.606, c 11.733, α 65.8, β 69.1, γ 65.9
Al 0.006 0.985 0.995
Al 0.911 0.551 0.193
Al 0.570 0.204 0.856
Co 0.233 0.893 0.526
Co 0.119 0.447 0.756
Cu 0.292 0.080 0.933
Cu 0.172 0.236 0.320
Cu 0.033 0.492 0.482
Cu 0.836 0.338 0.812
Cu 0.090 0.733 0.843
Cu 0.764 0.618 0.914
Cu 0.558 0.713 0.360
Cu 0.405 0.552 0.699
Cu 0.178 0.153 0.640
B 0.665 0.666 0.643
B 0.465 0.766 0.093
P 0.783 0.100 0.419
P 0.339 0.300 0.265
Cl 0.214 0.518 0.846
Cl 0.151 0.807 0.962
Cl 0.513 0.644 0.759
Cl 0.358 0.451 0.103
Cl 0.829 0.961 0.120
Cl 0.035 0.364 0.165
Cl 0.389 0.187 0.990
Cl 0.193 0.029 0.330
Cl 0.002 0.625 0.267
Cl 0.902 0.928 0.406
Cl 0.317 0.739 0.202
Cl 0.087 0.597 0.564
Cl 0.847 0.170 0.498
Cl 0.778 0.503 0.622
Cl 0.038 0.290 0.504
Cl 0.087 0.071 0.067
Cl 0.739 0.739 0.703
Cl 0.699 0.024 0.826
Cl 0.038 0.875 0.658
Cl 0.876 0.690 0.008
Cl 0.643 0.293 0.934
Cl 0.583 0.600 0.075
Cl 0.927 0.418 0.898
Cl 0.768 0.223 0.248
Cl 0.541 0.841 0.150
Cl 0.509 0.154 0.243
Cl 0.972 0.120 0.808
Cl 0.642 0.780 0.481
Cl 0.362 0.365 0.390
Cl 0.366 0.689 0.499
Cl 0.736 0.519 0.327
Cl 0.536 0.342 0.670
Cl 0.333 0.972 0.599
Cl 0.251 0.243 0.735
Cl 0.614 0.081 0.519
Cl 0.442 0.875 0.928
Al has 4 Cl at 2.10–2.17 Å; Co has 4 Cl at 2.25–2.32 Å; Cu has 3 or 4 Cl at 2.19–2.64 Å; B has 4 Cl at 1.80–1.90 Å; P has 3 or 4 Cl at 1.92–2.03 Å; Cu–P contacts of 2.16 Å.
Volume 23.71 Å³/atom. Energy +1.4 meV/atom.
By those neighbours, no two Al share an anion; no two Co share an anion; the Cu polyhedra share corners with one another and form isolated groups; no two B share an anion; no two P share an anion. All the bonds between cations and anions together form isolated groups and a three-dimensional network.

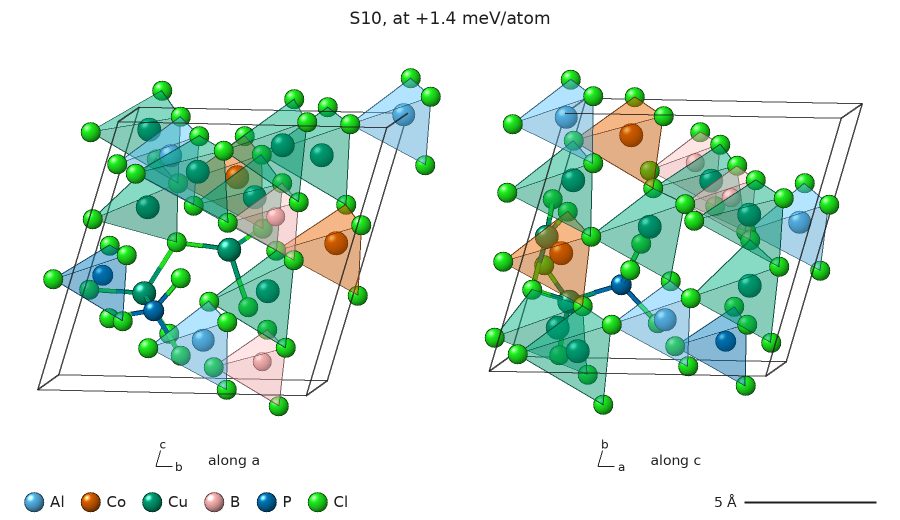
S10, at +1.4 meV/atom, seen along a (left) and along c (right), with its conventional cell outlined. Polyhedra are drawn round Al, Co, Cu, B and P where four to nine neighbours enclose it.

S11, with 54 atoms in the cell that was calculated:
P1; a 11.553, b 11.593, c 11.839, α 68.3, β 65.4, γ 66.1
Al 0.337 0.340 0.300
Al 0.561 0.892 0.190
Al 0.432 0.121 0.763
Co 0.775 0.452 0.097
Co 0.878 0.237 0.541
Cu 0.783 0.944 0.578
Cu 0.615 0.758 0.932
Cu 0.709 0.574 0.381
Cu 0.156 0.186 0.651
Cu 0.227 0.051 0.375
Cu 0.063 0.196 0.986
Cu 0.985 0.528 0.484
Cu 0.604 0.289 0.417
Cu 0.808 0.321 0.839
B 0.655 0.688 0.646
B 0.109 0.784 0.442
P 0.016 0.018 0.037
P 0.219 0.572 0.875
Cl 0.866 0.994 0.200
Cl 0.804 0.146 0.451
Cl 0.678 0.842 0.529
Cl 0.513 0.196 0.343
Cl 0.989 0.810 0.604
Cl 0.952 0.993 0.914
Cl 0.819 0.634 0.948
Cl 0.623 0.989 0.782
Cl 0.095 0.589 0.043
Cl 0.035 0.721 0.372
Cl 0.917 0.427 0.399
Cl 0.749 0.756 0.214
Cl 0.205 0.379 0.486
Cl 0.153 0.503 0.797
Cl 0.026 0.315 0.791
Cl 0.814 0.577 0.674
Cl 0.302 0.155 0.946
Cl 0.250 0.253 0.236
Cl 0.123 0.944 0.328
Cl 0.975 0.321 0.128
Cl 0.435 0.910 0.382
Cl 0.350 0.034 0.693
Cl 0.234 0.743 0.770
Cl 0.075 0.091 0.574
Cl 0.533 0.716 0.805
Cl 0.468 0.814 0.122
Cl 0.355 0.520 0.175
Cl 0.165 0.849 0.056
Cl 0.622 0.490 0.294
Cl 0.584 0.614 0.586
Cl 0.454 0.303 0.634
Cl 0.267 0.674 0.462
Cl 0.728 0.267 0.730
Cl 0.687 0.354 0.035
Cl 0.591 0.068 0.065
Cl 0.392 0.457 0.889
Al has 4 Cl at 2.09–2.18 Å; Co has 4 Cl at 2.24–2.34 Å; Cu has 3 or 4 Cl at 2.22–2.62 Å; B has 4 Cl at 1.80–1.88 Å; P has 3 or 4 Cl at 1.93–2.03 Å; Cu–P contacts of 2.16 Å.
Volume 23.68 Å³/atom. Energy +1.6 meV/atom.
By those neighbours, no two Al share an anion; no two Co share an anion; the Cu polyhedra share corners with one another and form isolated groups; no two B share an anion; no two P share an anion. All the bonds between cations and anions together form isolated groups and a three-dimensional network.

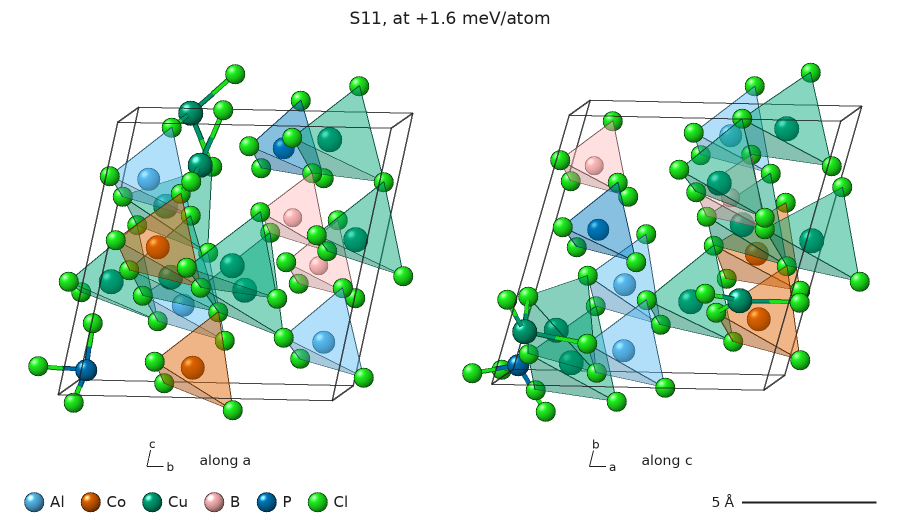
S11, at +1.6 meV/atom, seen along a (left) and along c (right), with its conventional cell outlined. Polyhedra are drawn round Al, Co, Cu, B and P where four to nine neighbours enclose it.

S166, with 54 atoms in the cell that was calculated:
P1; a 11.762, b 11.917, c 12.002, α 67.6, β 62.2, γ 66.1
Al 0.712 0.856 0.537
Al 0.489 0.310 0.653
Al 0.243 0.775 0.760
Co 0.033 0.207 0.866
Co 0.782 0.700 0.965
Cu 0.849 0.534 0.730
Cu 0.729 0.265 0.793
Cu 0.587 0.586 0.617
Cu 0.373 0.036 0.706
Cu 0.148 0.491 0.800
Cu 0.886 0.958 0.904
Cu 0.921 0.400 0.037
Cu 0.807 0.647 0.262
Cu 0.325 0.304 0.279
B 0.578 0.100 0.097
B 0.040 0.397 0.308
P 0.382 0.461 0.266
P 0.157 0.948 0.311
Cl 0.065 0.399 0.726
Cl 0.218 0.070 0.902
Cl 0.954 0.138 0.769
Cl 0.883 0.227 0.071
Cl 0.832 0.869 0.807
Cl 0.984 0.565 0.989
Cl 0.706 0.581 0.923
Cl 0.657 0.713 0.178
Cl 0.588 0.265 0.007
Cl 0.743 0.998 0.108
Cl 0.518 0.039 0.024
Cl 0.459 0.103 0.271
Cl 0.367 0.608 0.114
Cl 0.569 0.426 0.250
Cl 0.185 0.384 0.150
Cl 0.268 0.547 0.415
Cl 0.173 0.109 0.193
Cl 0.330 0.846 0.320
Cl 0.097 0.864 0.247
Cl 0.030 0.973 0.481
Cl 0.982 0.568 0.318
Cl 0.104 0.296 0.439
Cl 0.903 0.353 0.321
Cl 0.775 0.446 0.645
Cl 0.752 0.024 0.403
Cl 0.894 0.722 0.559
Cl 0.634 0.775 0.462
Cl 0.569 0.884 0.725
Cl 0.522 0.487 0.525
Cl 0.668 0.181 0.681
Cl 0.420 0.231 0.569
Cl 0.340 0.346 0.837
Cl 0.288 0.945 0.620
Cl 0.412 0.642 0.805
Cl 0.186 0.693 0.669
Cl 0.093 0.814 0.941
Al has 4 Cl at 2.10–2.18 Å; Co has 4 Cl at 2.24–2.35 Å; Cu has 2 to 4 Cl at 2.13–2.47 Å; B has 4 Cl at 1.80–1.90 Å; P has 3 or 4 Cl at 1.92–2.02 Å; Cu–P contacts of 2.17 Å.
Volume 24.48 Å³/atom. Energy +6.7 meV/atom.
By those neighbours, no two Al share an anion; no two Co share an anion; the Cu polyhedra share corners with one another and form isolated groups; no two B share an anion; no two P share an anion. All the bonds between cations and anions together form isolated groups and sheets.

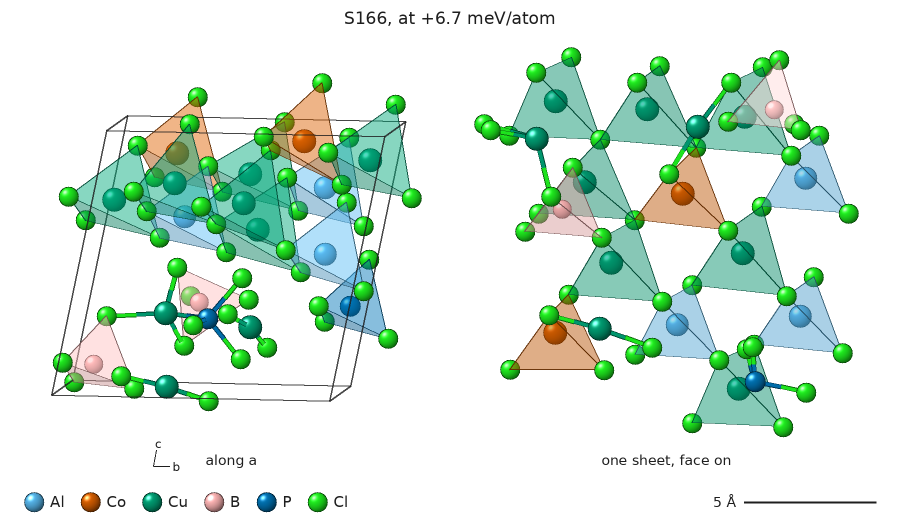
S166, at +6.7 meV/atom, seen along a (left) and as one sheet, face on (right), with its conventional cell outlined. Polyhedra are drawn round Al, Co, Cu, B and P where four to nine neighbours enclose it.

S476, with 54 atoms in the cell that was calculated:
P1; a 11.340, b 11.626, c 12.433, α 86.0, β 63.6, γ 68.6
Al 0.854 0.382 0.893
Al 0.426 0.142 0.757
Al 0.253 0.569 0.070
Co 0.145 0.030 0.261
Co 0.934 0.529 0.609
Cu 0.021 0.205 0.088
Cu 0.892 0.370 0.385
Cu 0.739 0.877 0.697
Cu 0.756 0.102 0.476
Cu 0.572 0.589 0.844
Cu 0.227 0.277 0.128
Cu 0.016 0.822 0.440
Cu 0.258 0.265 0.568
Cu 0.214 0.496 0.379
B 0.528 0.358 0.394
B 0.367 0.715 0.692
P 0.688 0.832 0.211
P 0.845 0.947 0.773
Cl 0.951 0.198 0.931
Cl 0.020 0.443 0.765
Cl 0.723 0.505 0.052
Cl 0.737 0.376 0.798
Cl 0.777 0.668 0.246
Cl 0.821 0.915 0.156
Cl 0.521 0.926 0.356
Cl 0.631 0.820 0.088
Cl 0.632 0.186 0.360
Cl 0.642 0.442 0.376
Cl 0.383 0.397 0.551
Cl 0.455 0.400 0.283
Cl 0.344 0.735 0.562
Cl 0.997 0.379 0.174
Cl 0.288 0.836 0.804
Cl 0.473 0.567 0.708
Cl 0.488 0.977 0.838
Cl 0.600 0.205 0.678
Cl 0.245 0.282 0.885
Cl 0.371 0.089 0.625
Cl 0.391 0.377 0.040
Cl 0.385 0.676 0.030
Cl 0.105 0.610 0.260
Cl 0.133 0.612 0.973
Cl 0.217 0.853 0.342
Cl 0.328 0.098 0.187
Cl 0.944 0.166 0.420
Cl 0.082 0.004 0.117
Cl 0.119 0.340 0.478
Cl 0.079 0.646 0.548
Cl 0.737 0.683 0.767
Cl 0.812 0.549 0.499
Cl 0.963 0.817 0.840
Cl 0.980 0.028 0.670
Cl 0.710 0.075 0.919
Cl 0.783 0.894 0.496
Al has 4 Cl at 2.09–2.18 Å; Co has 4 or 5 Cl at 2.27–2.53 Å; Cu has 3 or 4 Cl at 2.21–2.48 Å; B has 3 or 4 Cl at 1.72–1.88 Å; P has 3 or 4 Cl at 1.93–2.02 Å; Cu–P contacts of 2.19 Å.
Volume 25.14 Å³/atom. Energy +11.2 meV/atom.
By those neighbours, no two Al share an anion; no two Co share an anion; the Cu polyhedra share corners with one another and form isolated groups; no two B share an anion; no two P share an anion. All the bonds between cations and anions together form isolated groups and a three-dimensional network.

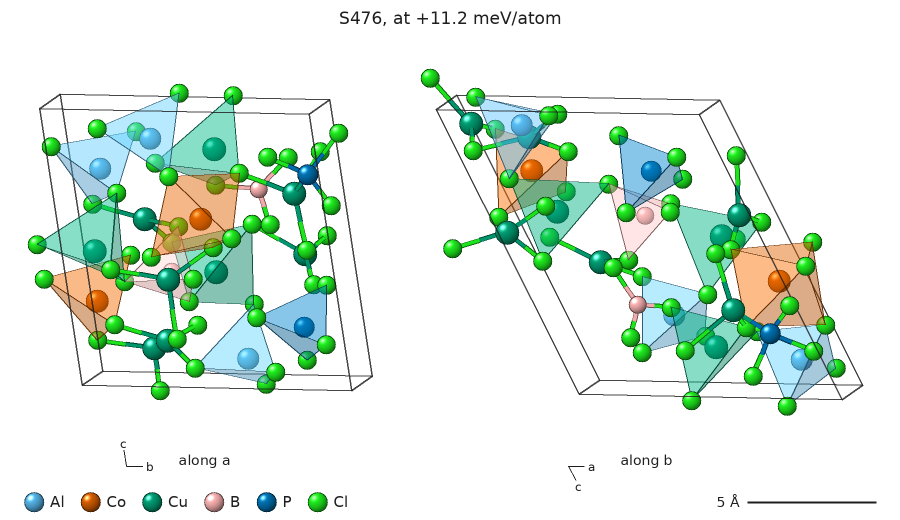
S476, at +11.2 meV/atom, seen along a (left) and along b (right), with its conventional cell outlined. Polyhedra are drawn round Al, Co, Cu, B and P where four to nine neighbours enclose it.

S844, with 54 atoms in the cell that was calculated:
P1; a 11.809, b 11.961, c 12.377, α 64.1, β 64.9, γ 68.0
Al 0.980 0.068 0.054
Al 0.336 0.362 0.350
Al 0.902 0.248 0.562
Co 0.137 0.816 0.431
Co 0.652 0.669 0.672
Cu 0.802 0.223 0.901
Cu 0.930 0.680 0.663
Cu 0.638 0.153 0.230
Cu 0.544 0.506 0.996
Cu 0.226 0.056 0.457
Cu 0.002 0.549 0.495
Cu 0.579 0.921 0.416
Cu 0.358 0.705 0.634
Cu 0.404 0.883 0.335
B 0.827 0.435 0.152
B 0.685 0.785 0.063
P 0.447 0.161 0.753
P 0.235 0.605 0.813
Cl 0.985 0.255 0.910
Cl 0.141 0.497 0.805
Cl 0.847 0.529 0.703
Cl 0.210 0.410 0.518
Cl 0.796 0.515 0.007
Cl 0.890 0.992 0.992
Cl 0.596 0.041 0.688
Cl 0.012 0.828 0.629
Cl 0.762 0.853 0.903
Cl 0.608 0.297 0.037
Cl 0.330 0.467 0.935
Cl 0.742 0.263 0.731
Cl 0.387 0.531 0.202
Cl 0.850 0.093 0.232
Cl 0.166 0.962 0.059
Cl 0.525 0.701 0.858
Cl 0.189 0.010 0.313
Cl 0.257 0.273 0.293
Cl 0.985 0.374 0.154
Cl 0.428 0.132 0.927
Cl 0.922 0.438 0.436
Cl 0.049 0.738 0.357
Cl 0.769 0.718 0.171
Cl 0.094 0.701 0.925
Cl 0.715 0.850 0.524
Cl 0.863 0.153 0.478
Cl 0.499 0.222 0.405
Cl 0.553 0.996 0.228
Cl 0.467 0.334 0.652
Cl 0.572 0.589 0.593
Cl 0.339 0.695 0.449
Cl 0.698 0.421 0.290
Cl 0.362 0.917 0.575
Cl 0.297 0.138 0.748
Cl 0.068 0.139 0.623
Cl 0.524 0.784 0.111
Al has 4 Cl at 2.09–2.17 Å; Co has 4 Cl at 2.25–2.35 Å; Cu has 2 to 4 Cl at 2.13–2.54 Å; B has 3 Cl at 1.73–1.75 Å; P has 3 or 4 Cl at 1.93–2.04 Å; Cu–P contacts of 2.17 Å.
Volume 25.63 Å³/atom. Energy +14.2 meV/atom.
By those neighbours, no two Al share an anion; no two Co share an anion; the Cu polyhedra share corners with one another and form isolated groups; no two B share an anion; no two P share an anion. All the bonds between cations and anions together form isolated groups and a three-dimensional network.

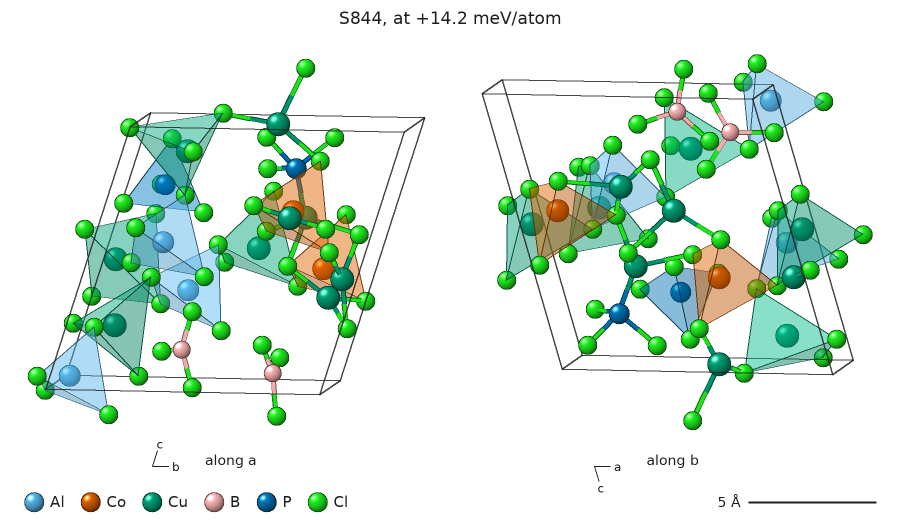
S844, at +14.2 meV/atom, seen along a (left) and along b (right), with its conventional cell outlined. Polyhedra are drawn round Al, Co, Cu and P where four to nine neighbours enclose it.

S1177, with 54 atoms in the cell that was calculated:
P1; a 11.917, b 12.398, c 12.784, α 116.6, β 93.9, γ 115.9
Al 0.600 0.370 0.183
Al 0.955 0.626 0.009
Al 0.319 0.245 0.456
Co 0.124 0.537 0.395
Co 0.662 0.786 0.922
Cu 0.347 0.418 0.323
Cu 0.577 0.397 0.786
Cu 0.962 0.269 0.426
Cu 0.161 0.784 0.277
Cu 0.539 0.013 0.014
Cu 0.873 0.344 0.116
Cu 0.402 0.573 0.625
Cu 0.633 0.176 0.834
Cu 0.907 0.994 0.166
B 0.705 0.090 0.513
B 0.248 0.415 0.001
P 0.344 0.886 0.878
P 0.959 0.905 0.638
Cl 0.811 0.483 0.259
Cl 0.527 0.306 0.997
Cl 0.551 0.521 0.298
Cl 0.525 0.187 0.197
Cl 0.165 0.792 0.110
Cl 0.894 0.588 0.831
Cl 0.850 0.690 0.126
Cl 0.947 0.439 0.985
Cl 0.711 0.123 0.950
Cl 0.334 0.876 0.715
Cl 0.208 0.939 0.925
Cl 0.246 0.679 0.821
Cl 0.854 0.215 0.636
Cl 0.652 0.133 0.416
Cl 0.555 0.193 0.688
Cl 0.614 0.920 0.486
Cl 0.342 0.609 0.459
Cl 0.037 0.336 0.209
Cl 0.005 0.484 0.515
Cl 0.925 0.060 0.356
Cl 0.332 0.586 0.130
Cl 0.192 0.382 0.855
Cl 0.135 0.737 0.421
Cl 0.219 0.274 0.017
Cl 0.889 0.915 0.975
Cl 0.592 0.771 0.743
Cl 0.611 0.908 0.086
Cl 0.547 0.566 0.893
Cl 0.149 0.027 0.694
Cl 0.887 0.850 0.470
Cl 0.887 0.007 0.746
Cl 0.914 0.738 0.644
Cl 0.526 0.383 0.521
Cl 0.236 0.192 0.271
Cl 0.242 0.362 0.580
Cl 0.255 0.057 0.455
Al has 4 Cl at 2.11–2.20 Å; Co has 4 Cl at 2.25–2.30 Å; Cu has 2 to 4 Cl at 2.14–2.47 Å; B has 3 Cl at 1.73–1.75 Å; P has 3 or 4 Cl at 1.93–2.03 Å; Cu–P contacts of 2.17 Å.
Volume 26.60 Å³/atom. Energy +16.9 meV/atom.
By those neighbours, no two Al share an anion; no two Co share an anion; the Cu polyhedra share corners with one another and form isolated groups; no two B share an anion; no two P share an anion. All the bonds between cations and anions together form isolated groups and a three-dimensional network.

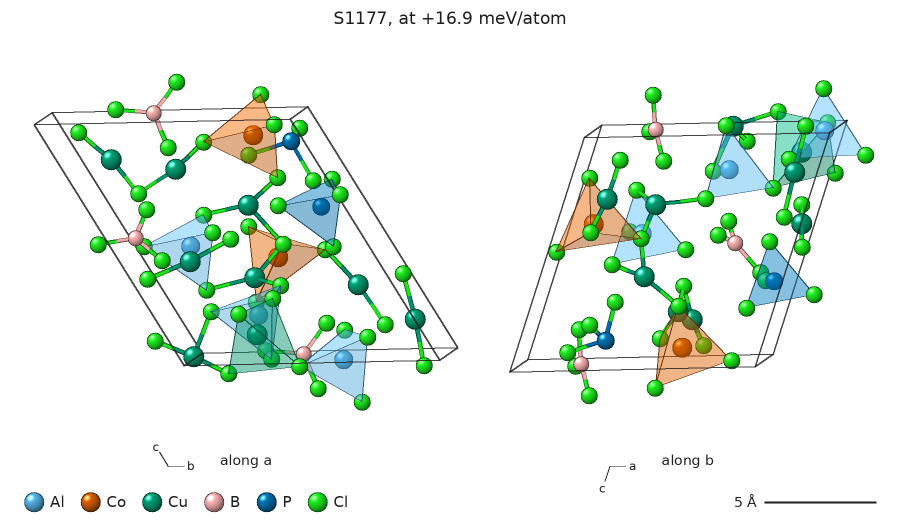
S1177, at +16.9 meV/atom, seen along a (left) and along b (right), with its conventional cell outlined. Polyhedra are drawn round Al, Co, Cu and P where four to nine neighbours enclose it.

S1978, with 54 atoms in the cell that was calculated:
P1; a 9.741, b 12.287, c 13.293, α 110.6, β 102.9, γ 91.6
Al 0.863 0.174 0.824
Al 0.870 0.870 0.128
Al 0.271 0.840 0.839
Co 0.310 0.249 0.613
Co 0.359 0.403 0.949
Cu 0.190 0.099 0.768
Cu 0.125 0.792 0.408
Cu 0.282 0.995 0.465
Cu 0.382 0.141 0.385
Cu 0.254 0.606 0.201
Cu 0.012 0.051 0.440
Cu 0.614 0.279 0.980
Cu 0.571 0.962 0.977
Cu 0.870 0.062 0.998
B 0.642 0.840 0.423
B 0.030 0.481 0.364
P 0.784 0.577 0.766
P 0.584 0.339 0.265
Cl 0.615 0.768 0.281
Cl 0.999 0.229 0.988
Cl 0.096 0.236 0.495
Cl 0.104 0.917 0.761
Cl 0.986 0.188 0.714
Cl 0.671 0.763 0.512
Cl 0.770 0.000 0.784
Cl 0.634 0.991 0.478
Cl 0.833 0.456 0.644
Cl 0.900 0.576 0.904
Cl 0.820 0.727 0.755
Cl 0.586 0.548 0.760
Cl 0.996 0.924 0.035
Cl 0.345 0.077 0.646
Cl 0.512 0.470 0.377
Cl 0.298 0.693 0.377
Cl 0.262 0.969 0.292
Cl 0.963 0.737 0.177
Cl 0.977 0.897 0.481
Cl 0.841 0.019 0.261
Cl 0.116 0.370 0.290
Cl 0.484 0.287 0.537
Cl 0.890 0.532 0.294
Cl 0.083 0.541 0.508
Cl 0.455 0.854 0.778
Cl 0.740 0.293 0.368
Cl 0.695 0.282 0.818
Cl 0.665 0.799 0.014
Cl 0.683 0.145 0.056
Cl 0.192 0.666 0.805
Cl 0.425 0.205 0.227
Cl 0.340 0.939 0.014
Cl 0.584 0.474 0.048
Cl 0.346 0.213 0.934
Cl 0.309 0.403 0.771
Cl 0.198 0.515 0.025
Al has 4 Cl at 2.11–2.17 Å; Co has 4 Cl at 2.25–2.32 Å; Cu has 2 to 4 Cl at 2.13–2.61 Å; B has 3 Cl at 1.73–1.75 Å; P has 3 or 4 Cl at 1.93–2.08 Å.
Volume 26.71 Å³/atom. Energy +21.8 meV/atom.
By those neighbours, no two Al share an anion; the Co polyhedra share corners with one another and form isolated groups; the Cu polyhedra share corners with one another and form isolated groups; no two B share an anion; no two P share an anion. All the bonds between cations and anions together form isolated groups and a three-dimensional network.

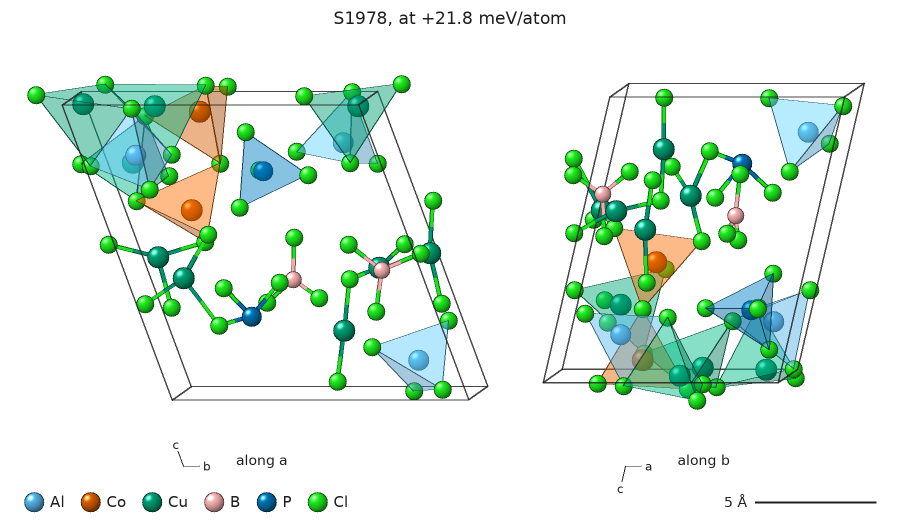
S1978, at +21.8 meV/atom, seen along a (left) and along b (right), with its conventional cell outlined. Polyhedra are drawn round Al, Co, Cu and P where four to nine neighbours enclose it.

S2029, with 54 atoms in the cell that was calculated:
P1; a 9.723, b 10.495, c 15.353, α 96.2, β 105.7, γ 110.2
Al 0.027 0.652 0.845
Al 0.777 0.561 0.405
Al 0.320 0.038 0.606
Co 0.402 0.515 0.731
Co 0.671 0.256 0.061
Cu 0.739 0.496 0.896
Cu 0.500 0.205 0.839
Cu 0.452 0.712 0.945
Cu 0.323 0.332 0.501
Cu 0.606 0.564 0.076
Cu 0.968 0.332 0.289
Cu 0.527 0.832 0.659
Cu 0.097 0.436 0.532
Cu 0.831 0.834 0.582
B 0.386 0.713 0.274
B 0.735 0.119 0.430
P 0.104 0.985 0.155
P 0.028 0.156 0.929
Cl 0.205 0.605 0.942
Cl 0.474 0.414 0.854
Cl 0.534 0.488 0.363
Cl 0.920 0.736 0.929
Cl 0.545 0.776 0.238
Cl 0.850 0.411 0.015
Cl 0.140 0.411 0.676
Cl 0.484 0.742 0.801
Cl 0.045 0.854 0.239
Cl 0.508 0.069 0.940
Cl 0.777 0.884 0.703
Cl 0.160 0.072 0.665
Cl 0.869 0.531 0.296
Cl 0.137 0.294 0.044
Cl 0.551 0.150 0.703
Cl 0.520 0.359 0.102
Cl 0.510 0.503 0.620
Cl 0.895 0.105 0.407
Cl 0.833 0.029 0.934
Cl 0.990 0.246 0.827
Cl 0.180 0.437 0.412
Cl 0.286 0.946 0.134
Cl 0.837 0.463 0.765
Cl 0.680 0.771 0.054
Cl 0.720 0.107 0.539
Cl 0.393 0.786 0.383
Cl 0.225 0.171 0.251
Cl 0.595 0.147 0.347
Cl 0.159 0.059 0.912
Cl 0.123 0.781 0.764
Cl 0.880 0.788 0.455
Cl 0.297 0.105 0.476
Cl 0.293 0.822 0.578
Cl 0.861 0.476 0.519
Cl 0.807 0.169 0.167
Cl 0.215 0.581 0.200
Al has 4 Cl at 2.09–2.20 Å; Co has 4 Cl at 2.25–2.32 Å; Cu has 2 to 4 Cl at 2.13–2.59 Å; B has 3 Cl at 1.73–1.74 Å; P has 3 or 4 Cl at 1.93–2.05 Å.
Volume 25.55 Å³/atom. Energy +22.2 meV/atom.
By those neighbours, no two Al share an anion; no two Co share an anion; the Cu polyhedra share corners with one another and form isolated groups; no two B share an anion; no two P share an anion. All the bonds between cations and anions together form isolated groups and a three-dimensional network.

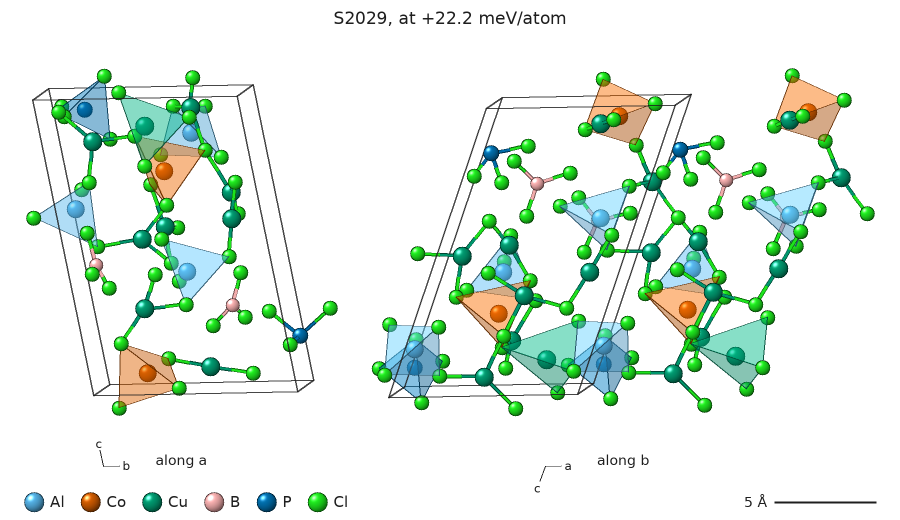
S2029, at +22.2 meV/atom, seen along a (left) and along b (right), with its conventional cell outlined. Polyhedra are drawn round Al, Co, Cu and P where four to nine neighbours enclose it.

The lowest state's formation energy from the elements is -0.964 eV per atom. It lies at +25.7 meV/atom against the lowest mixture of the competing phases that were tried. At 0 K in this potential, Al3Co2Cu9B2P2Cl36 is unstable against decomposition into CoCl2, BCl3, AlCuCl4, AlPCl8, BPCl6 and CuCl. In this potential, at 100 and 200 K Al3Co2Cu9B2P2Cl36 is unstable, and would split into AlCuCl4, AlPCl8, BCl3, BPCl6, CoCl2 and CuCl; at 300 and 450 K it is unstable, and would split into AlCuCl4, AlPCl8, CoCl2, CuCl, BCl3 gas and PCl3 gas; at 600 K it is unstable, and would split into AlCuCl4, CoCl2, CuCl, CuCl2, BCl3 gas and PCl3 gas; at 750 K it is unstable, and would split into CoCl2, CuCl, CuCl2, Al2Cl6 gas, BCl3 gas and PCl3 gas; at 900 K it is unstable, and would split into CoCl2, CuCl, AlCl3 gas, BCl3 gas, Cl2 gas and PCl3 gas.
